# The statistical mechanics of LuTa3SeBr22

The nominal charges in LuTa3SeBr22 are Lu +3, Ta +5, Se +4 and Br -1. This works out the orderings within each of its polymorphs, which polymorph is lowest at each temperature, and whether it would split into other compounds. These energies come from a learned interatomic potential, not from DFT, and are for static structures at zero pressure. Heights are in meV per atom above the lowest state that the search found. A structure is given by its space group, its conventional cell in Å and degrees, and one atom of each site, with its Wyckoff position and fractional coordinates. Wave vectors and meshes refer to the primitive cell that was calculated, which isn't always the one printed. An atom's neighbours are those within 1.2 times the distance of its nearest, with each distance scaled by the two atoms' covalent radii, and any within the sum of those radii.

## Exchanges

The energy in eV to exchange two atoms and relax, from the cheapest to the dearest exchange tried:
In S1, in a cell of 54 atoms: Se with Lu, 0.69; Se with Ta, 0.71 to 0.96; Lu with Ta, 2.11 to 2.99.
In S2, in a cell of 54 atoms: Se with Lu, 0.87; Se with Ta, 0.77 to 1.09; Lu with Ta, 2.18 to 2.83.
In S3, in a cell of 54 atoms: Se with Lu, 0.70 to 0.77; Se with Ta, 0.81 to 1.31; Lu with Ta, 2.00 to 2.52.
In S4, in a cell of 54 atoms: Se with Lu, 0.74 to 0.97; Se with Ta, 0.78 to 1.32; Lu with Ta, 2.03 to 2.48.
In S5, in a cell of 54 atoms: Se with Lu, 0.70 to 0.78; Se with Ta, 0.77 to 1.05; Lu with Ta, 1.31 to 3.24.
In S6, in a cell of 54 atoms: Se with Lu, 0.70; Se with Ta, 0.76 to 1.09; Lu with Ta, 2.14 to 2.74.
In S7, in a cell of 54 atoms: Se with Lu, 0.86 to 1.54; Se with Ta, 1.00 to 2.20; Lu with Ta, 1.38 to 2.43.
In S8, in a cell of 54 atoms: Se with Lu, 0.81 to 1.55; Se with Ta, 0.97 to 2.18; Lu with Ta, 1.34 to 2.57.
In S9, in a cell of 54 atoms: Se with Lu, 0.78; Se with Ta, 0.82 to 1.21; Lu with Ta, 2.31 to 2.81.
In S10, in a cell of 54 atoms: Se with Lu, 0.81; Se with Ta, 0.82 to 1.21; Lu with Ta, 2.32 to 2.82.
In S11, in a cell of 54 atoms: Se with Lu, 0.72; Se with Ta, 0.73 to 1.04; Lu with Ta, 2.00 to 2.80.
In S12, in a cell of 54 atoms: Se with Lu, 1.18 to 1.33; Se with Ta, 0.11 to 1.57; Lu with Ta, 1.46 to 2.37.

## Framework F1

Framework F1 was taken from state S12. In its cell of 54 atoms, Se and Ta share sites, which gives 28 arrangements. With the shared sites taken as alike it has space group P1, and 2 symmetry operations map the cell on itself. Symmetry leaves 16 distinct ones, and all were relaxed.

At 300 K, kT = 0.02585 eV. For F1, the 10 largest terms g exp(−ΔE/kT), with ΔE in eV for the cell of 54 atoms above its lowest ordering, and g the number of arrangements that an ordering stands for:
1 × exp(−0.0000/0.02585) = 1
2 × exp(−0.1070/0.02585) = 0.03191
1 × exp(−0.2093/0.02585) = 0.0003047
2 × exp(−0.8179/0.02585) = 3.641e-14
2 × exp(−0.9543/0.02585) = 1.857e-16
2 × exp(−1.0434/0.02585) = 5.928e-18
2 × exp(−1.1696/0.02585) = 4.487e-20
2 × exp(−1.2148/0.02585) = 7.81e-21
2 × exp(−1.4714/0.02585) = 3.818e-25
2 × exp(−1.5742/0.02585) = 7.17e-27
The other 6 orderings add 0.
Z = 1.032, so F = −kT ln Z = -0.0008 eV for the cell, or -0.02 meV/atom. The mean ΔE is 0.0034 eV, so S = ln Z + ⟨ΔE⟩/kT = 0.032 + 0.130 = 0.162 k for the cell, against ln 28 = 3.332 k for a random arrangement.

At 900 K, kT = 0.07756 eV. For F1, the 10 largest terms g exp(−ΔE/kT), with ΔE in eV for the cell of 54 atoms above its lowest ordering, and g the number of arrangements that an ordering stands for:
1 × exp(−0.0000/0.07756) = 1
2 × exp(−0.1070/0.07756) = 0.5035
1 × exp(−0.2093/0.07756) = 0.06729
2 × exp(−0.8179/0.07756) = 5.261e-05
2 × exp(−0.9543/0.07756) = 9.056e-06
2 × exp(−1.0434/0.07756) = 2.873e-06
2 × exp(−1.1696/0.07756) = 5.641e-07
2 × exp(−1.2148/0.07756) = 3.149e-07
2 × exp(−1.4714/0.07756) = 1.152e-08
2 × exp(−1.5742/0.07756) = 3.061e-09
The other 6 orderings add 2.178e-09.
Z = 1.571, so F = −kT ln Z = -0.0350 eV for the cell, or -0.65 meV/atom. The mean ΔE is 0.0433 eV, so S = ln Z + ⟨ΔE⟩/kT = 0.452 + 0.558 = 1.010 k for the cell, against ln 28 = 3.332 k for a random arrangement.

The lowest ordering of F1:
P1; a 6.577, b 11.315, c 12.332, α 113.4, β 95.2, γ 94.7
Lu 0.505 0.810 0.395
Ta 0.029 0.488 0.979
Ta 0.699 0.066 0.260
Ta 0.412 0.978 0.752
Se 0.287 0.555 0.539
Br 0.446 0.393 0.569
Br 0.109 0.439 0.350
Br 0.643 0.612 0.427
Br 0.193 0.814 0.535
Br 0.557 0.250 0.245
Br 0.708 0.978 0.620
Br 0.391 0.034 0.380
Br 0.829 0.861 0.294
Br 0.283 0.148 0.702
Br 0.484 0.904 0.084
Br 0.546 0.776 0.757
Br 0.890 0.195 0.462
Br 0.114 0.940 0.840
Br 0.021 0.562 0.652
Br 0.997 0.071 0.160
Br 0.638 0.119 0.926
Br 0.181 0.320 0.033
Br 0.760 0.485 0.106
Br 0.348 0.523 0.900
Br 0.834 0.339 0.792
Br 0.251 0.667 0.200
Br 0.917 0.686 0.966
Lu has 6 Br at 2.63–2.79 Å; Ta has 6 Br at 2.38–2.84 Å; Se has 3 Br at 2.30–2.33 Å.
Volume 30.82 Å³/atom. Energy +7.3 meV/atom.

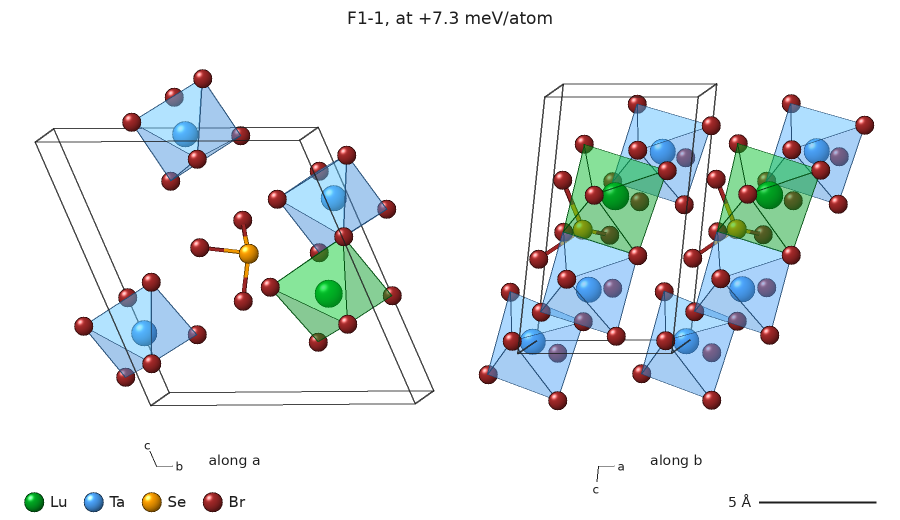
F1-1, at +7.3 meV/atom, seen along a (left) and along b (right), with its conventional cell outlined. Polyhedra are drawn round Lu and Ta.

The special quasirandom structure of F1, relaxed:
P1; a 12.499, b 12.994, c 13.130, α 99.5, β 116.5, γ 110.3
Lu 0.422 0.601 0.958
Lu 0.428 0.610 0.459
Ta 0.021 0.450 0.855
Ta 0.810 0.741 0.552
Ta 0.024 0.455 0.359
Ta 0.509 0.017 0.243
Ta 0.808 0.741 0.052
Ta 0.232 0.250 0.413
Se 0.508 0.027 0.747
Se 0.232 0.239 0.915
Br 0.824 0.432 0.681
Br 0.093 0.646 0.988
Br 0.174 0.566 0.775
Br 0.263 0.478 0.038
Br 0.006 0.757 0.725
Br 0.370 0.389 0.825
Br 0.656 0.616 0.631
Br 0.568 0.710 0.871
Br 0.445 0.300 0.587
Br 0.820 0.917 0.169
Br 0.000 0.267 0.728
Br 0.740 0.539 0.420
Br 0.088 0.141 0.977
Br 0.918 0.343 0.945
Br 0.915 0.841 0.458
Br 0.186 0.075 0.275
Br 0.290 0.971 0.060
Br 0.377 0.902 0.824
Br 0.621 0.122 0.642
Br 0.550 0.205 0.364
Br 0.465 0.801 0.101
Br 0.719 0.023 0.401
Br 0.825 0.421 0.179
Br 0.098 0.646 0.493
Br 0.168 0.553 0.271
Br 0.266 0.468 0.534
Br 0.007 0.756 0.224
Br 0.351 0.376 0.323
Br 0.661 0.622 0.136
Br 0.563 0.699 0.359
Br 0.439 0.284 0.086
Br 0.807 0.910 0.658
Br 0.014 0.257 0.241
Br 0.739 0.541 0.922
Br 0.095 0.166 0.490
Br 0.922 0.342 0.447
Br 0.913 0.842 0.957
Br 0.199 0.078 0.778
Br 0.273 0.985 0.567
Br 0.381 0.893 0.314
Br 0.628 0.104 0.146
Br 0.551 0.209 0.865
Br 0.449 0.791 0.592
Br 0.727 0.041 0.909
Lu has 6 Br at 2.54–2.88 Å; Ta has 6 Br at 2.36–2.82 Å; Se has 3 or 5 Br at 2.30–2.60 Å.
Volume 30.66 Å³/atom. Energy +37.3 meV/atom.

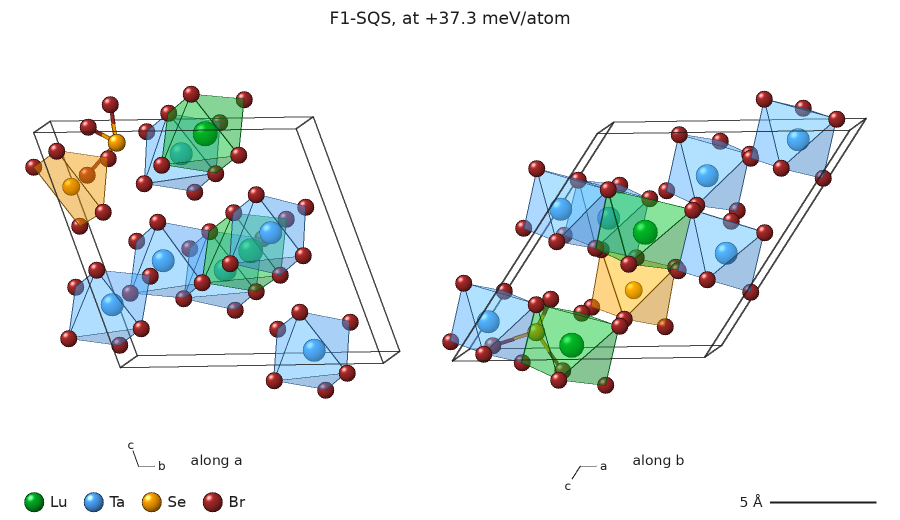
F1-SQS, at +37.3 meV/atom, seen along a (left) and along b (right), with its conventional cell outlined. Polyhedra are drawn round Lu, Ta and Se where four to nine neighbours enclose it.

## Competing phases

86 phases of these elements were relaxed in the same potential. They are known or predicted structures, some with an element swapped. The lowest mixture of them with the composition LuTa3SeBr22, by shares of the atoms, with formation energies in eV per atom:
0.4444 of TaBr5 (Pnma), -1.0137
0.1481 of LuBr3 (C2/m), -2.1195
0.4074 of TaSeBr9 (P21/m), -0.6087
The mixture's formation energy is -1.0125 and that of the lowest state of LuTa3SeBr22 is -0.9979 eV per atom, so the crystal lies 14.6 meV/atom above the mixture at 0 K, without zero-point energy. At 0 K in this potential, LuTa3SeBr22 is unstable against decomposition into TaBr5, LuBr3 and TaSeBr9. A competing phase that the list lacks would raise that height.

Other phases, with the space group that each started in, its formation energy in eV per atom and its height in meV per atom above that mixture's plane, which isn't unique, as the mixture has fewer phases than elements:
SeBr (Aea2) -0.083, 0
TaBr5 (C2/m) -1.014, 0
TaBr5 (P-1) -1.013, +1
SeBr (P21/c) -0.081, +2
Ta2Se17Br12 (P-1) -0.402, +10
SeBr4 (C2/c) -0.111, +12
TaSe2Br6 (P-1) -0.683, +13
Se7Br2 (P-1) -0.031, +16
Se (P3221) 0.000, +18
Se (P3121) 0.000, +18
SeBr4 (P31c) -0.101, +22
Se (P21/c) 0.020, +38
Se2Br (Pnma) -0.017, +44
SeBr3 (Cm) -0.041, +75
Br2 (Cmce) 0.000, +149
TaBr4 (C2/m) -1.028, +159
TaBr4 (P-1) -1.007, +180
Br2 (Fddd) 0.056, +204
TaSeBr3 (P2/c) -0.944, +217
Ta3Se8Br6 (P-1) -0.778, +225
TaSe2Br2 (C2/m) -0.855, +280
TaSe2Br2 (P-1) -0.854, +281
Ta4Se9Br8 (I4mm) -0.800, +281
Ta2Se8Br (I422) -0.629, +368
Br2 (Immm) 0.234, +383
Ta3Se12Br (P4/mnc) -0.625, +399
Ta2Se9 (P-1) -0.547, +438
Ta2Se9 (C2/c) -0.547, +438
TaSe5 (Cmcm) -0.465, +439
Ta3SeBr7 (Cm) -1.063, +489
Ta3SeBr7 (P63mc) -1.063, +489
LuTa6Br18 (R-3) -1.215, +494
TaSe4 (P4/mcc) -0.587, +495
TaSe3 (P21/m) -0.778, +570
Ta3Br8 (R-3m) -0.994, +570
TaSe3 (P21/m) -0.771, +576
LuSeBr (Pmmn) -2.129, +603
Ta3Br7 (Cmce) -1.020, +685
LuSe3 (Cmcm) -1.305, +716
TaSe2 (P63/mmc) -0.953, +838
TaSe2 (P-6m2) -0.952, +840
TaSe2 (R3m) -0.950, +841
TaSeBr (C2/m) -0.962, +873
Br2 (Pm-3m) 0.758, +906
TaSe2 (Cmcm) -0.873, +918
Ta7Se12 (C2/m) -0.941, +1037
LuTa4Se8 (P63/mmc) -1.195, +1076
Lu2Se3 (Fddd) -2.132, +1091
Lu2Se3 (R-3c) -2.102, +1121
Lu2Se3 (P63cm) -2.065, +1158
Ta5Se8 (C2/m) -0.890, +1174
Ta2Se3 (P21/m) -0.906, +1240
Ta2Se3 (C2/m) -0.902, +1244
Ta2Se3 (C2/m) -0.870, +1276
Lu5Se7 (C2/m) -2.075, +1282
Lu3Se4 (Cmmm) -2.069, +1383
Ta3Se4 (P63/m) -0.877, +1421
Lu3Se4 (I4/mmm) -2.026, +1426
Lu3Se4 (C2/m) -2.025, +1428
Lu5Br8 (C2/m) -1.665, +1515
Lu2Br3 (C2/m) -1.662, +1640
Lu5Se6 (C2/m) -2.008, +1652
LuSe (Fm-3m) -1.817, +2208
LuSe (P-6m2) -1.783, +2241
Ta3Se2 (Aem2) -0.650, +2560
LuBr (R-3m) -1.350, +2740
Ta2Se (P4/nmm) -0.546, +3018
Ta2Se (C2/m) -0.520, +3045
Ta2Se (Pbcm) -0.510, +3055
Ta5Se2 (I4/mmm) -0.471, +3347
Ta3Se (P4/nmm) -0.413, +3595
Lu2Se (P4/nmm) -1.235, +4125
Lu2Se (P63/mmc) -1.200, +4160
Ta6Se (P4/nmm) -0.233, +4345
Ta (Im-3m) 0.000, +5338
Ta (P-421m) 0.008, +5346
Ta (P42/mnm) 0.008, +5346
Lu8Se (P-62m) -0.400, +6741
Lu (P63/mmc) 0.000, +8031
Lu (R-3m) 0.016, +8048
Lu (Im-3m) 0.119, +8151

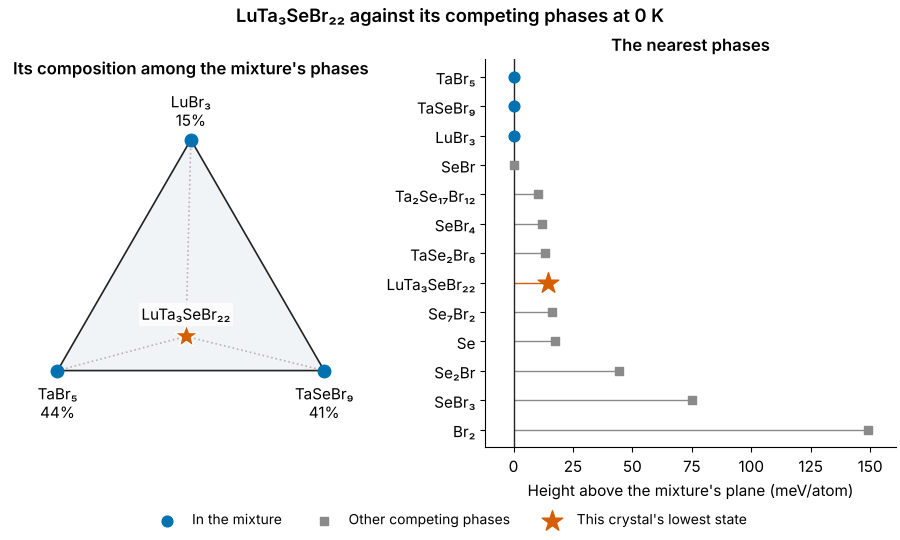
At 0 K the lowest state of LuTa3SeBr22 lies 14.6 meV/atom above the lowest mixture of the competing phases that were tried, which by shares of the atoms is 44% TaBr5, 41% TaSeBr9 and 15% LuBr3. On the right, the lowest form of each nearby phase is set against a plane through the mixture's energies. With fewer phases than elements that plane isn't unique, so the other phases' heights depend on its choice.

## The polymorphs against temperature

A polymorph is one ordered structure, or one framework with all its orderings, and states of nearly the same structure count as one. Its free energy is its static energy, with the free energy of its own orderings if it has any, plus harmonic vibrations, which for a framework are interpolated between those of up to three orderings. The symmetry copies of a framework's lowest ordering don't count as entropy in it, though some may remain where its symmetry wasn't found. Polymorphs don't mix: at each temperature the crystal takes the one of lowest free energy. The harmonic estimate flatters floppy frameworks, above all when hot, and knows nothing of melting. Orderings are worked out for only a few frameworks at most, so any other polymorph has no entropy of mixing, and its free energy is an upper bound.

The polymorphs in order of free energy at 300 K, with the space group (at a tolerance of its own, so it can differ from the other tables') and the volume in Å³/atom of the lowest state, and the energy in meV per atom above the products: static, and then the free energy at 100, 300, 600 and 900 K:
S1, P1, 30.45: +14.6; +15.2, +16.1, +48.4, +146.5
S2, P1, 30.41: +15.3; +15.7, +16.6, +48.8, +146.8
S3, P1, 30.56: +15.9; +16.3, +17.0, +48.8, +146.5
S4, P1, 30.68: +16.7; +17.0, +17.6, +49.3, +146.8
S6, P1, 30.68: +17.2; +17.4, +17.8, +49.2, +146.4
S5, Pc, 30.71: +17.0; +17.3, +17.8, +49.5, +147.0
S10, P1, 30.69: +18.1; +18.3, +18.7, +50.2, +147.5
S9, P1, 30.68: +18.1; +18.3, +18.8, +50.3, +147.6
S7, Pc, 30.56: +17.5; +18.3, +19.9, +53.2, +152.4
S8, P1, 30.56: +17.7; +18.6, +20.4, +53.9, +153.3
F1, P1, 30.82: +22.0; +21.5, +20.4, +49.6, +144.3 (orderings of one framework)
S11, P1, 31.26: +21.3; +21.5, +21.8, +53.1, +150.2
S17, P1, 30.97: +23.5; +23.1, +22.4, +52.1, +147.7
S27, P1, 33.38: +25.4; +24.6, +23.0, +51.4, +145.6
S36, P1, 33.20: +27.0; +26.1, +24.2, +52.2, +146.0
S35, P1, 33.26: +27.0; +26.1, +24.2, +52.3, +146.2
S69, P1, 33.99: +29.0; +28.1, +26.4, +54.6, +148.7
S95, P1, 31.09: +29.9; +29.5, +28.7, +58.4, +153.8 (vibrations borrowed from the most alike state)
S208, P-1, 33.21: +34.1; +32.6, +29.3, +55.2, +147.0 (soft modes, so its free energy is rough)
S306, P1, 33.20: +36.5; +34.4, +30.2, +54.7, +145.1 (soft modes, so its free energy is rough)
S367, P1, 33.35: +37.8; +35.8, +31.6, +56.2, +146.6 (soft modes, so its free energy is rough)
S503, P1, 33.45: +40.6; +38.2, +33.3, +56.9, +146.2 (soft modes, so its free energy is rough)
S1132, Pc, 33.80: +49.7; +46.2, +39.0, +59.0, +144.9 (soft modes, so its free energy is rough)

Would LuTa3SeBr22 split into other compounds? At each temperature in K, its lowest polymorph, that polymorph's free energy in meV per atom above the products', so that it splits where this is positive, and the reaction:
0 (static): S1, +14.6; LuTa3SeBr22 → 2 TaBr5 + LuBr3 + TaSeBr9
100: S1, +15.2; LuTa3SeBr22 → 2 TaBr5 + LuBr3 + TaSeBr9
200: S1, +15.6; LuTa3SeBr22 → 2 TaBr5 + LuBr3 + TaSeBr9
300: S1, +16.1; LuTa3SeBr22 → 2 TaBr5 + LuBr3 + TaSeBr9
450: S1, +16.8; LuTa3SeBr22 → 2 TaBr5 + LuBr3 + TaSeBr9
600: S1, +48.4; 2 LuTa3SeBr22 → 2 LuBr3 + 6 TaBr5 (gas) + 3 Br2 (gas) + Se2Br2 (gas)
750: F1, +97.4; 2 LuTa3SeBr22 → 2 LuBr3 + 6 TaBr5 (gas) + 3 Br2 (gas) + Se2Br2 (gas)
900: F1, +144.3; 2 LuTa3SeBr22 → 2 LuBr3 + 6 TaBr5 (gas) + 3 Br2 (gas) + Se2Br2 (gas)

In this potential, at 100, 200, 300 and 450 K LuTa3SeBr22 is unstable, and would split into LuBr3, TaBr5 and TaSeBr9; at 600, 750 and 900 K it is unstable, and would split into LuBr3, Br2 gas, Se2Br2 gas and TaBr5 gas. The products are the lowest mixture of the competing phases at each temperature, as ordered harmonic solids or ideal gases at 1 bar. There are no liquids, so a temperature at which a gas appears is rough. They form no solid solutions, which flatters a hot crystal. Nothing here says how fast it would split. Among the products at 0 K, LuBr3 and TaSeBr9 came from a known structure with an element swapped.

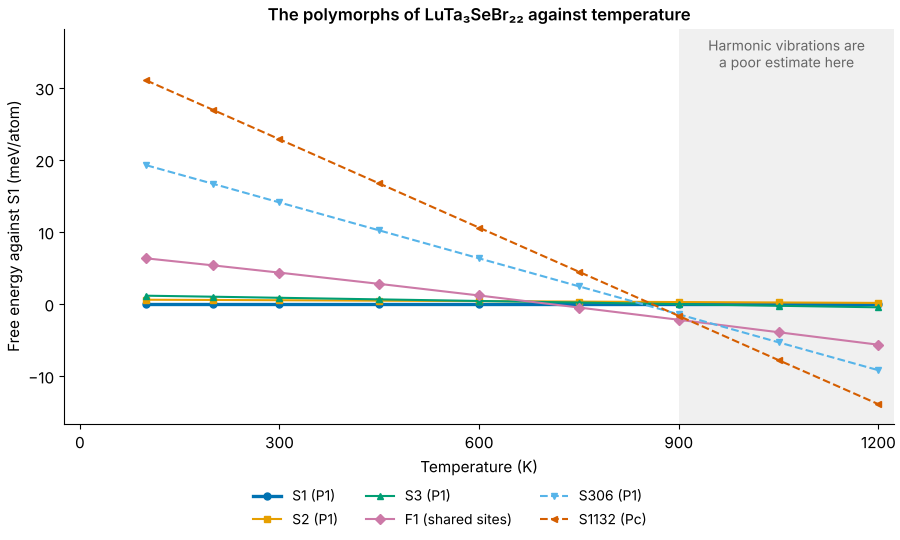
The free energies of the 6 polymorphs that come nearest to the lowest at some temperature up to 900 K, each with harmonic vibrations and any orderings of its own. The lowest is S1 from 100 to 600 K and F1 from 750 to 900 K. The next is S2 at 300 K, 0.5 meV/atom higher, and S1132 at 900 K, 0.5 meV/atom higher. Dashed lines are rough: S306 and S1132 owe much to soft modes, where the harmonic estimate is poor.

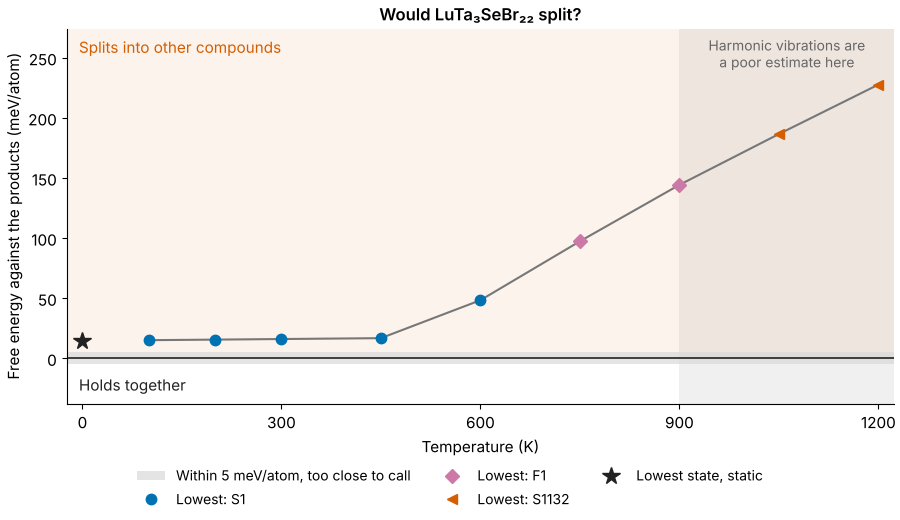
The free energy of the lowest polymorph against the lowest products at each temperature, in the learned potential with harmonic vibrations on both sides. It lies at +16.1 meV/atom at 300 K and +144.3 at 900 K. The products are LuBr3, TaBr5 and TaSeBr9 at 300 K, and LuBr3, Br2 gas, Se2Br2 gas and TaBr5 gas at 900 K. They form no solid solutions, and nothing is allowed to melt.
